# Bound pairs of defects: MgCu2Se3O8, polymorph S2

The nominal charges in MgCu2Se3O8 are Mg +2, Cu +1, Se +4 and O -2.

Defects of opposite charge attract, and two antisites that undo each other can sit side by side. So the cheapest neutral exchanges or pairs of vacancies were put in one cell and relaxed, the first on its chosen site and the second on the nearest site of its kind. A vacancy near its own interstitial wasn't tried. Such a pair may heal, but where it doesn't it can be much cheaper than the two apart. Such a cell is neutral, but its dipole still meets its images. That is taken away as for two point charges, of the size that the two have when apart, in the static permittivity, and half of it joins the error bar, taken at their nominal charges if those are larger.

The supercell of 112 atoms, the settings of VASP's r²SCAN+rVV10, the formation energy and the crystal's chemical potentials are those of the native point defects. There the perfect cell's energy was −1028.9400 eV, and HSE06's band edges gave E_v = 2.654 eV and a gap of 3.14 eV.

## The Cu-on-Mg antisite with the Mg-on-Cu antisite

The two sites are 3.56 Å apart in the perfect crystal. VASP printed this energy after each step of the relaxation, in eV, and then these last iterations.

```
   1 F= -.10259284E+04 E0= -.10259284E+04  d E =-.599308E-11
   1 F= -.10263056E+04 E0= -.10263056E+04  d E =-.102631E+04
   2 F= -.10266181E+04 E0= -.10266181E+04  d E =-.102662E+04
   3 F= -.10266786E+04 E0= -.10266786E+04  d E =-.102668E+04
   4 F= -.10271160E+04 E0= -.10271160E+04  d E =-.102712E+04
   5 F= -.10273450E+04 E0= -.10273450E+04  d E =-.102735E+04
   6 F= -.10274182E+04 E0= -.10274182E+04  d E =-.102742E+04
   7 F= -.10274665E+04 E0= -.10274665E+04  d E =-.102747E+04
   8 F= -.10274994E+04 E0= -.10274994E+04  d E =-.102750E+04
   9 F= -.10275274E+04 E0= -.10275274E+04  d E =-.102753E+04
  10 F= -.10275513E+04 E0= -.10275513E+04  d E =-.102755E+04
  11 F= -.10275957E+04 E0= -.10275957E+04  d E =-.102760E+04
  12 F= -.10276037E+04 E0= -.10276037E+04  d E =-.102760E+04
  13 F= -.10276354E+04 E0= -.10276354E+04  d E =-.102764E+04
  14 F= -.10276442E+04 E0= -.10276442E+04  d E =-.102764E+04
  15 F= -.10276502E+04 E0= -.10276502E+04  d E =-.102765E+04
  16 F= -.10276620E+04 E0= -.10276620E+04  d E =-.102766E+04
  17 F= -.10276661E+04 E0= -.10276661E+04  d E =-.102767E+04
  18 F= -.10276680E+04 E0= -.10276680E+04  d E =-.102767E+04
  19 F= -.10276713E+04 E0= -.10276713E+04  d E =-.102767E+04
  20 F= -.10276725E+04 E0= -.10276725E+04  d E =-.102767E+04
  21 F= -.10276733E+04 E0= -.10276733E+04  d E =-.102767E+04
  22 F= -.10276743E+04 E0= -.10276743E+04  d E =-.102767E+04
   1 F= -.10276747E+04 E0= -.10276747E+04  d E =-.158771E-30

       N       E                     dE             d eps       ncg     rms          rms(c)
...
DAV:   2    -0.102770723824E+04    0.45110E-01   -0.29913E-01  1064   0.195E+00    0.988E-01
DAV:   3    -0.102767585771E+04    0.31381E-01   -0.96651E-02  1080   0.121E+00    0.412E-01
DAV:   4    -0.102767552680E+04    0.33091E-03   -0.51366E-02  1200   0.118E+00    0.300E-01
DAV:   5    -0.102767496077E+04    0.56603E-03   -0.14009E-02  1208   0.839E-01    0.180E-01
DAV:   6    -0.102767475401E+04    0.20675E-03   -0.43082E-03  1088   0.387E-01    0.819E-02
DAV:   7    -0.102767471071E+04    0.43297E-04   -0.70583E-04   504   0.144E-01
   1 F= -.10276747E+04 E0= -.10276747E+04  d E =-.158771E-30

  free  energy   TOTEN  =     -1027.67471071 eV
  energy  without entropy=    -1027.67471071  energy(sigma->0) =    -1027.67471071
```

With the other k-point the same atoms gave this.

```
   1 F= -.10276618E+04 E0= -.10276618E+04  d E =-.121271E-26
```

Among the native defects, the two relaxed states gave these values.

| State | E_defect − E_perfect (eV) | Far atoms' constant (V) | E_corr (eV) | E_f against the pure elements, at E_F = 0 (eV) |
|---|---|---|---|---|
| Cu-on-Mg antisite at 0 | −1.361 | 0.000 | 0.000 | 5.14 |
| Mg-on-Cu antisite at 0 | 3.004 | 0.000 | 0.000 | −3.50 |

The pair's cell lies −1027.6747 − (−1028.9400) = 1.265 eV from the perfect one, and its largest force ended at 0.053 eV/Å. The relaxation and the second sampling of k took 51 min of wall time on 16 CPU cores. Far apart the two are cheapest at charges 0 and 0, where they cost (−1.361) + (0.000) + (3.004) + (0.000) = 1.643 eV, counting each one's difference and its correction. Their binding energy is 1.643 − (1.265) = 0.38 ± 0.02 eV, where a positive value means that they attract. The error bar covers the k-points, the corrections and the three relaxations, and leaves out strain between images and the functional. An exchange adds and removes nothing, so the pair costs 1.27 eV under any conditions.

At the undoped crystal's Fermi level at 600 K a lone defect can take another charge. In their lowest charges there, the two cost 0.99 eV when fixed by the rival phases, so against those the neutral pair is bound by −0.27 eV. A charged pair wasn't tried, and could bind more.

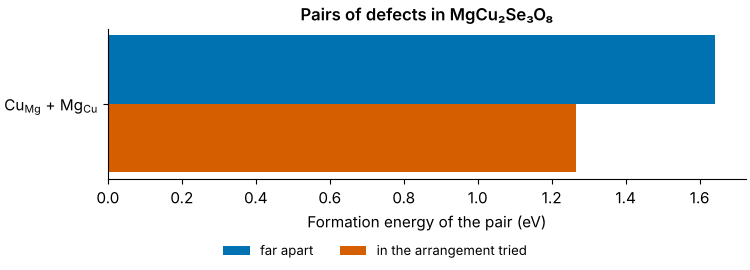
Each neutral pair's formation energy with its two defects far apart, and with the second on the nearest site of its kind to the first one's chosen site, which needn't be the closest pair in the crystal. The difference is their binding energy. A subscript is the site.

One arrangement of each pair was tried: the first defect on its chosen site, and the second on the nearest to that, which needn't be its own best. Another may bind more strongly.
